# Local structure and the atoms' vibrations: SbWS4F, polymorph S2

The nominal charges in SbWS4F are Sb +3, W +6, S -2 and F -1.

The phonons here are calculated in the learned interatomic potential that was used for the structure search.

Total scattering and X-ray absorption fine structure see distances between atoms, blurred by vibration. Neighbours tend to move together, so the blur is less than their separate motions would give. For two atoms joined by the unit vector d, the mean square relative displacement is σ² = d·U₁·d + d·U₂·d − 2⟨(d·u₁)(d·u₂)⟩, where U is an atom's own mean square displacement and the last term is summed over all the phonons with their phases.

## Polymorph S2

The phonons are the learned potential's, from a supercell of 1764 atoms and a mesh of 12×8×4 wave vectors. Distances are those of its static structure, with no thermal expansion.

### Near contacts

Each row is a set of contacts that symmetry makes equal, in the first shell of its two elements. Two elements are listed if their shortest distance is within 1.25 times the larger of their nearest-neighbour distances. A shell ends at the widest gap in their distances that begins within 1.35 times the shortest. σ² is in Å². The last column is the share of the two atoms' separate motion at 300 K that their moving together removes.

| Pair | Length (Å) | In the primitive cell | σ² at 20 K | σ² at 100 K | σ² at 200 K | σ² at 300 K | σ² at 450 K | σ² at 600 K | Correlation |
| --- | --- | --- | --- | --- | --- | --- | --- | --- | --- |
| Sb–F | 1.920 | 1 | 0.0018 | 0.0018 | 0.0019 | 0.0021 | 0.0026 | 0.0032 | 96% |
| Sb–F | 1.920 | 1 | 0.0018 | 0.0018 | 0.0019 | 0.0021 | 0.0026 | 0.0032 | 96% |
| Sb–F | 1.933 | 1 | 0.0019 | 0.0019 | 0.0020 | 0.0023 | 0.0029 | 0.0035 | 94% |
| Sb–F | 1.933 | 1 | 0.0019 | 0.0019 | 0.0020 | 0.0023 | 0.0029 | 0.0036 | 94% |
| Sb–F | 1.943 | 1 | 0.0019 | 0.0020 | 0.0021 | 0.0024 | 0.0030 | 0.0037 | 95% |
| Sb–F | 1.943 | 1 | 0.0019 | 0.0020 | 0.0021 | 0.0024 | 0.0030 | 0.0037 | 95% |
| S–S | 2.041 | 1 | 0.0021 | 0.0022 | 0.0023 | 0.0026 | 0.0033 | 0.0041 | 95% |
| S–S | 2.041 | 1 | 0.0021 | 0.0022 | 0.0023 | 0.0026 | 0.0033 | 0.0041 | 95% |
| S–S | 2.065 | 1 | 0.0022 | 0.0022 | 0.0024 | 0.0027 | 0.0035 | 0.0043 | 95% |
| S–S | 2.066 | 1 | 0.0022 | 0.0022 | 0.0024 | 0.0027 | 0.0035 | 0.0044 | 95% |
| S–S | 2.109 | 1 | 0.0024 | 0.0025 | 0.0028 | 0.0033 | 0.0043 | 0.0054 | 94% |
| S–S | 2.110 | 1 | 0.0024 | 0.0025 | 0.0028 | 0.0033 | 0.0043 | 0.0054 | 94% |
| Sb–S | 2.402 | 1 | 0.0019 | 0.0019 | 0.0023 | 0.0029 | 0.0039 | 0.0050 | 93% |
| Sb–S | 2.402 | 1 | 0.0019 | 0.0019 | 0.0023 | 0.0029 | 0.0039 | 0.0050 | 93% |
| Sb–S | 2.468 | 1 | 0.0021 | 0.0022 | 0.0027 | 0.0035 | 0.0048 | 0.0062 | 91% |
| Sb–S | 2.468 | 1 | 0.0021 | 0.0022 | 0.0027 | 0.0035 | 0.0048 | 0.0062 | 91% |
| Sb–S | 2.471 | 1 | 0.0022 | 0.0024 | 0.0030 | 0.0039 | 0.0055 | 0.0071 | 85% |
| Sb–S | 2.471 | 1 | 0.0022 | 0.0024 | 0.0030 | 0.0039 | 0.0055 | 0.0071 | 84% |
| Sb–S | 2.488 | 1 | 0.0023 | 0.0024 | 0.0031 | 0.0040 | 0.0056 | 0.0072 | 88% |
| Sb–S | 2.488 | 1 | 0.0023 | 0.0024 | 0.0031 | 0.0040 | 0.0056 | 0.0072 | 88% |
| Sb–S | 2.498 | 1 | 0.0022 | 0.0023 | 0.0029 | 0.0038 | 0.0053 | 0.0068 | 91% |
| Sb–S | 2.498 | 1 | 0.0022 | 0.0023 | 0.0029 | 0.0038 | 0.0053 | 0.0068 | 91% |
| Sb–S | 2.506 | 1 | 0.0023 | 0.0024 | 0.0031 | 0.0040 | 0.0056 | 0.0073 | 92% |
| Sb–S | 2.506 | 1 | 0.0023 | 0.0024 | 0.0031 | 0.0040 | 0.0056 | 0.0073 | 92% |
| W–S | 2.391 | 1 | 0.0017 | 0.0017 | 0.0020 | 0.0024 | 0.0032 | 0.0041 | 81% |
| W–S | 2.393 | 1 | 0.0017 | 0.0017 | 0.0020 | 0.0024 | 0.0033 | 0.0042 | 81% |
| W–S | 2.395 | 1 | 0.0017 | 0.0017 | 0.0020 | 0.0025 | 0.0033 | 0.0042 | 81% |
| W–S | 2.396 | 1 | 0.0017 | 0.0017 | 0.0020 | 0.0024 | 0.0033 | 0.0042 | 81% |
| W–S | 2.396 | 1 | 0.0017 | 0.0017 | 0.0020 | 0.0025 | 0.0033 | 0.0042 | 81% |
| W–S | 2.396 | 1 | 0.0017 | 0.0017 | 0.0020 | 0.0025 | 0.0033 | 0.0042 | 81% |
| W–S | 2.397 | 1 | 0.0017 | 0.0017 | 0.0020 | 0.0025 | 0.0033 | 0.0042 | 81% |
| W–S | 2.397 | 1 | 0.0017 | 0.0017 | 0.0020 | 0.0025 | 0.0033 | 0.0042 | 81% |
| W–S | 2.398 | 1 | 0.0017 | 0.0017 | 0.0020 | 0.0025 | 0.0033 | 0.0042 | 81% |
| W–S | 2.398 | 1 | 0.0017 | 0.0017 | 0.0020 | 0.0025 | 0.0033 | 0.0042 | 81% |
| W–S | 2.398 | 1 | 0.0017 | 0.0017 | 0.0020 | 0.0025 | 0.0033 | 0.0042 | 81% |
| W–S | 2.399 | 1 | 0.0017 | 0.0017 | 0.0020 | 0.0025 | 0.0033 | 0.0043 | 81% |
| W–S | 2.399 | 1 | 0.0017 | 0.0017 | 0.0020 | 0.0025 | 0.0034 | 0.0043 | 81% |
| W–S | 2.399 | 1 | 0.0017 | 0.0017 | 0.0020 | 0.0025 | 0.0034 | 0.0043 | 81% |
| W–S | 2.399 | 1 | 0.0017 | 0.0017 | 0.0020 | 0.0025 | 0.0034 | 0.0043 | 81% |
| W–S | 2.399 | 1 | 0.0017 | 0.0017 | 0.0020 | 0.0025 | 0.0033 | 0.0043 | 81% |
| W–S | 2.399 | 1 | 0.0017 | 0.0017 | 0.0020 | 0.0025 | 0.0034 | 0.0043 | 81% |
| W–S | 2.399 | 1 | 0.0017 | 0.0017 | 0.0020 | 0.0025 | 0.0033 | 0.0043 | 80% |
| W–S | 2.399 | 1 | 0.0017 | 0.0017 | 0.0020 | 0.0025 | 0.0033 | 0.0043 | 81% |
| W–S | 2.400 | 1 | 0.0017 | 0.0017 | 0.0020 | 0.0025 | 0.0034 | 0.0043 | 80% |
| W–S | 2.401 | 1 | 0.0017 | 0.0017 | 0.0020 | 0.0025 | 0.0034 | 0.0043 | 81% |
| W–S | 2.402 | 1 | 0.0017 | 0.0017 | 0.0020 | 0.0025 | 0.0034 | 0.0043 | 81% |
| W–S | 2.403 | 1 | 0.0017 | 0.0017 | 0.0020 | 0.0025 | 0.0034 | 0.0043 | 80% |
| W–S | 2.403 | 1 | 0.0017 | 0.0017 | 0.0020 | 0.0025 | 0.0034 | 0.0043 | 80% |
| W–S | 2.404 | 1 | 0.0017 | 0.0017 | 0.0020 | 0.0025 | 0.0034 | 0.0043 | 80% |
| W–S | 2.405 | 1 | 0.0017 | 0.0017 | 0.0020 | 0.0025 | 0.0034 | 0.0044 | 80% |
| W–S | 2.405 | 1 | 0.0017 | 0.0018 | 0.0020 | 0.0025 | 0.0034 | 0.0044 | 80% |
| W–S | 2.407 | 1 | 0.0017 | 0.0018 | 0.0020 | 0.0025 | 0.0034 | 0.0044 | 80% |
| W–S | 2.408 | 1 | 0.0017 | 0.0018 | 0.0020 | 0.0025 | 0.0034 | 0.0044 | 80% |
| W–S | 2.408 | 1 | 0.0017 | 0.0018 | 0.0021 | 0.0026 | 0.0034 | 0.0044 | 80% |
| W–S | 2.408 | 1 | 0.0017 | 0.0018 | 0.0021 | 0.0026 | 0.0034 | 0.0044 | 80% |
| W–S | 2.408 | 1 | 0.0017 | 0.0018 | 0.0021 | 0.0026 | 0.0035 | 0.0044 | 80% |
| W–S | 2.408 | 1 | 0.0017 | 0.0018 | 0.0021 | 0.0026 | 0.0035 | 0.0044 | 80% |
| W–S | 2.410 | 1 | 0.0017 | 0.0018 | 0.0021 | 0.0026 | 0.0035 | 0.0045 | 80% |
| W–S | 2.410 | 1 | 0.0017 | 0.0018 | 0.0021 | 0.0026 | 0.0035 | 0.0045 | 80% |
| W–S | 2.410 | 1 | 0.0017 | 0.0018 | 0.0021 | 0.0026 | 0.0035 | 0.0044 | 80% |

Where a shell is narrow, a measurement sees its thermal σ² and the static variance of its lengths added together. By kind, and split at any gap of over 0.2 Å, these are:

| Pair | Contacts in the primitive cell | Mean length (Å) | Static variance (Å²) | Thermal σ² at 20 K (Å²) | At 300 K | Range of lengths (Å) | Range of σ² at 300 K |
| --- | --- | --- | --- | --- | --- | --- | --- |
| Sb–F | 6 | 1.932 | 0.0001 | 0.0019 | 0.0023 | 1.920 to 1.943 | 0.0021 to 0.0024 |
| S–S | 6 | 2.072 | 0.0008 | 0.0022 | 0.0029 | 2.041 to 2.110 | 0.0026 to 0.0033 |
| Sb–S | 12 | 2.472 | 0.0012 | 0.0021 | 0.0037 | 2.402 to 2.506 | 0.0029 to 0.0040 |
| W–S | 36 | 2.401 | 0.0000 | 0.0017 | 0.0025 | 2.391 to 2.410 | 0.0024 to 0.0026 |

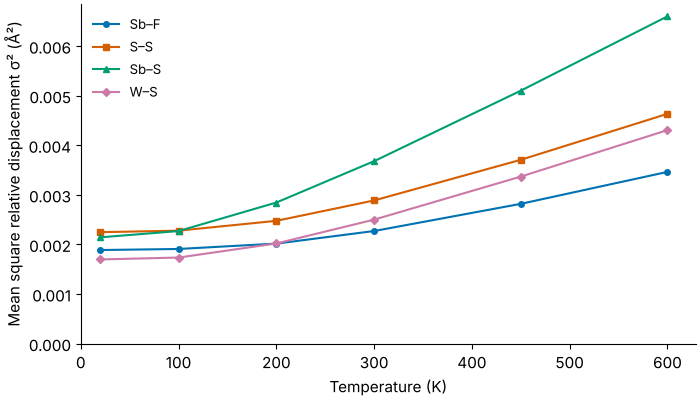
The mean σ² of each kind of near contact in S2. A stiff bond has a small value that rises slowly.

### Pair distribution

Every pair within 13.5 Å adds a Gaussian of variance σ² at its distance. With ρᵢⱼ(r) the pairs of two elements per Å and per atom, each counted from both of its atoms, ρ the atoms per Å³ and w an element's weight, G(r) = Σ wᵢ·wⱼ·ρᵢⱼ(r)/(⟨w⟩²·r) − 4πr·ρ. Here ρ = 1/21.443. For X-rays w is taken as the atomic number, and for neutrons it is the natural element's scattering length in pymatgen's table. At 300 K, in 1/Å²:

| r (Å) | X-rays | neutrons |
| --- | --- | --- |
| 1.20 | −0.70 | −0.70 |
| 1.30 | −0.76 | −0.76 |
| 1.40 | −0.82 | −0.82 |
| 1.50 | −0.88 | −0.88 |
| 1.60 | −0.94 | −0.94 |
| 1.70 | −1.00 | −1.00 |
| 1.80 | −1.04 | −0.99 |
| 1.90 | −0.53 | 0.94 |
| 2.00 | −0.76 | −0.02 |
| 2.10 | −0.98 | −0.82 |
| 2.20 | −1.25 | −1.23 |
| 2.30 | −0.13 | −0.55 |
| 2.40 | 7.81 | 4.63 |
| 2.50 | 1.00 | 0.96 |
| 2.60 | −1.18 | −0.19 |
| 2.70 | −1.42 | −0.14 |
| 2.80 | −1.46 | −0.43 |
| 2.90 | −1.45 | −0.69 |
| 3.00 | −0.62 | −0.30 |
| 3.10 | 8.97 | 2.81 |
| 3.20 | 7.72 | 2.43 |
| 3.30 | −0.81 | −0.36 |
| 3.40 | −1.40 | −0.68 |
| 3.50 | −1.42 | −0.66 |
| 3.60 | −1.42 | −0.64 |
| 3.70 | −1.34 | −0.62 |
| 3.80 | −0.74 | −0.32 |
| 3.90 | 1.57 | 0.99 |
| 4.00 | 1.65 | 0.96 |
| 4.10 | −1.02 | −0.71 |
| 4.20 | −1.75 | −1.18 |
| 4.30 | −1.72 | −1.06 |
| 4.40 | −1.19 | −0.23 |
| 4.50 | −1.12 | −0.24 |
| 4.60 | −1.38 | −0.86 |
| 4.70 | −1.27 | −0.88 |
| 4.80 | −1.13 | −0.79 |
| 4.90 | −0.47 | −0.34 |
| 5.00 | 2.90 | 1.80 |
| 5.10 | 3.22 | 2.15 |
| 5.20 | −0.40 | 0.12 |
| 5.30 | −0.49 | 0.05 |
| 5.40 | 4.24 | 1.51 |
| 5.50 | 4.06 | 1.44 |
| 5.60 | −0.35 | 0.01 |
| 5.70 | −1.13 | −0.42 |
| 5.80 | −1.25 | −0.61 |
| 5.90 | −1.38 | −0.79 |
| 6.00 | −1.56 | −0.98 |
| 6.10 | −1.57 | −1.00 |
| 6.20 | 0.81 | −0.01 |
| 6.30 | 3.99 | 1.12 |
| 6.40 | 0.29 | −0.22 |
| 6.50 | −1.47 | −0.97 |
| 6.60 | −0.53 | −0.40 |
| 6.70 | 1.72 | 0.99 |
| 6.80 | 1.17 | 0.66 |
| 6.90 | −0.73 | −0.39 |
| 7.00 | −1.02 | −0.38 |
| 7.10 | −1.18 | −0.55 |
| 7.20 | −1.47 | −0.93 |
| 7.30 | −1.12 | −0.78 |
| 7.40 | −0.08 | −0.17 |
| 7.50 | −0.39 | −0.38 |
| 7.60 | −1.26 | −0.92 |
| 7.70 | −1.38 | −1.00 |
| 7.80 | −1.29 | −0.91 |
| 7.90 | −0.86 | −0.60 |
| 8.00 | 0.67 | 0.38 |

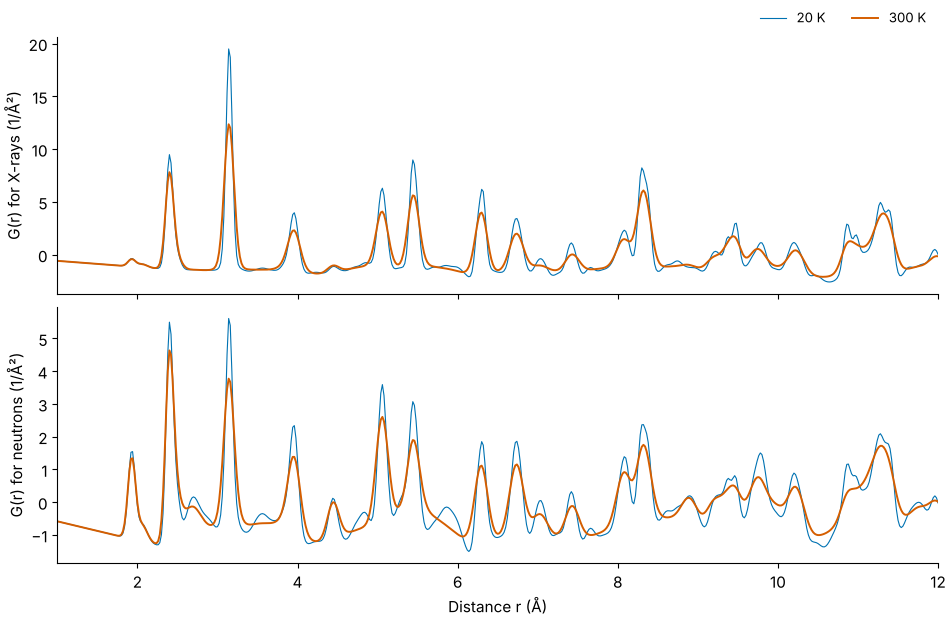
The reduced pair distribution function of S2 at 20 and 300 K, weighted for X-rays and for neutrons. The peaks' widths come from harmonic vibration alone, with no instrument's blur.

### Kinetic energies and isotopes

An atom's kinetic energy K is half of its share of every mode's energy, and its mean force constant is its mass times its mean square angular frequency. K exceeds the classical 3kT/2 by an amount that, when hot, goes as the force constant over the mass, so among one element's sites the stiffest draws the heavy isotopes most. Modes too soft to count elsewhere are given their classical energy here. For a nominal isotope one unit heavier than the element's mean mass m, whether or not it has one, ln β = (K/kT − 3/2)/(m + 1), to first order in the mass. For the first site below at 300 K that is (46.346/25.852 − 1.5)/(19.00 + 1) = 14.64×10⁻³. Between two phases at equilibrium the difference of their 1000 ln β is the vibrational part of the fractionation, per thousand. In the heaviest elements the nucleus's size matters more.

| Element | Atoms | Nearest neighbour (Å) | K at 20 K (meV) | K at 300 K | K at 600 K | Force constant (N/m) | 1000 ln β at 300 K | At 600 K |
| --- | --- | --- | --- | --- | --- | --- | --- | --- |
| F | 1 | 1.933 | 25.540 | 46.346 | 81.587 | 124 | 14.64 | 3.90 |
| F | 1 | 1.920 | 25.076 | 46.493 | 81.692 | 128 | 14.92 | 4.00 |
| F | 1 | 1.943 | 24.762 | 45.967 | 81.375 | 118 | 13.90 | 3.69 |
| F | 1 | 1.933 | 25.460 | 46.322 | 81.574 | 124 | 14.59 | 3.89 |
| F | 1 | 1.920 | 25.067 | 46.487 | 81.689 | 128 | 14.91 | 4.00 |
| F | 1 | 1.943 | 24.751 | 45.959 | 81.370 | 117 | 13.89 | 3.69 |
| S | 1 | 2.041 | 22.340 | 44.828 | 80.744 | 165 | 7.08 | 1.86 |
| S | 1 | 2.402 | 21.473 | 43.670 | 80.077 | 129 | 5.72 | 1.47 |
| S | 1 | 2.041 | 22.082 | 44.308 | 80.445 | 149 | 6.47 | 1.69 |
| S | 1 | 2.066 | 20.975 | 44.554 | 80.602 | 158 | 6.76 | 1.78 |
| S | 1 | 2.468 | 20.963 | 43.312 | 79.884 | 119 | 5.30 | 1.36 |
| S | 1 | 2.468 | 20.974 | 43.314 | 79.886 | 120 | 5.31 | 1.36 |
| S | 1 | 2.041 | 22.073 | 44.302 | 80.442 | 149 | 6.46 | 1.69 |
| S | 1 | 2.065 | 22.277 | 44.180 | 80.370 | 145 | 6.32 | 1.65 |
| S | 1 | 2.397 | 31.788 | 47.486 | 82.075 | 233 | 10.19 | 2.64 |
| S | 1 | 2.399 | 31.763 | 47.475 | 82.068 | 232 | 10.18 | 2.64 |
| S | 1 | 2.399 | 31.820 | 47.508 | 82.086 | 233 | 10.21 | 2.65 |
| S | 1 | 2.399 | 31.746 | 47.464 | 82.063 | 232 | 10.16 | 2.64 |
| S | 1 | 2.397 | 31.880 | 47.537 | 82.102 | 234 | 10.25 | 2.66 |
| S | 1 | 2.395 | 31.892 | 47.544 | 82.106 | 234 | 10.26 | 2.66 |
| S | 1 | 2.065 | 20.984 | 44.564 | 80.607 | 158 | 6.77 | 1.79 |
| S | 1 | 2.066 | 22.282 | 44.179 | 80.369 | 145 | 6.32 | 1.65 |
| S | 1 | 2.402 | 21.485 | 43.675 | 80.079 | 130 | 5.73 | 1.48 |
| S | 1 | 2.041 | 22.365 | 44.841 | 80.751 | 165 | 7.09 | 1.87 |
| S | 1 | 2.399 | 31.620 | 47.401 | 82.029 | 230 | 10.09 | 2.62 |
| S | 1 | 2.393 | 31.794 | 47.494 | 82.079 | 233 | 10.20 | 2.65 |
| S | 1 | 2.391 | 32.128 | 47.669 | 82.173 | 238 | 10.40 | 2.70 |
| S | 1 | 2.399 | 31.793 | 47.490 | 82.077 | 233 | 10.19 | 2.64 |
| S | 1 | 2.396 | 32.111 | 47.659 | 82.168 | 238 | 10.39 | 2.70 |
| S | 1 | 2.398 | 31.602 | 47.389 | 82.022 | 230 | 10.08 | 2.61 |
| Sb | 1 | 1.920 | 13.917 | 42.172 | 79.365 | 358 | 1.07 | 0.29 |
| Sb | 1 | 2.468 | 11.037 | 40.385 | 78.377 | 160 | 0.51 | 0.13 |
| Sb | 1 | 2.468 | 11.024 | 40.383 | 78.376 | 159 | 0.51 | 0.13 |
| Sb | 1 | 2.402 | 11.180 | 40.485 | 78.430 | 170 | 0.54 | 0.14 |
| Sb | 1 | 2.402 | 11.169 | 40.481 | 78.427 | 170 | 0.54 | 0.14 |
| Sb | 1 | 1.920 | 13.929 | 42.172 | 79.365 | 358 | 1.07 | 0.28 |
| W | 1 | 2.393 | 16.861 | 41.908 | 79.166 | 474 | 0.66 | 0.17 |
| W | 1 | 2.395 | 16.832 | 41.895 | 79.158 | 472 | 0.65 | 0.17 |
| W | 1 | 2.391 | 16.848 | 41.901 | 79.162 | 473 | 0.65 | 0.17 |
| W | 1 | 2.396 | 16.784 | 41.878 | 79.149 | 469 | 0.65 | 0.17 |
| W | 1 | 2.397 | 16.852 | 41.905 | 79.164 | 473 | 0.65 | 0.17 |
| W | 1 | 2.398 | 16.770 | 41.876 | 79.149 | 469 | 0.65 | 0.17 |

## Limits

As a test, six supercells were drawn from the harmonic phonons' own distribution of displacements, with zero-point motion. This is the rms force that the harmonic constants miss in them, as a share of the whole, at the first of 100, 300 and 600 K where it passes 40%. The test's supercell is smaller than the phonons', and has harmonic constants of its own. A large share need not shift an element's mean frequency much.

| T (K) | All atoms of S2 | F | S | Sb | W |
| --- | --- | --- | --- | --- | --- |
| 300 | 29% | 51% | 23% | 42% | 12% |

The motion is harmonic, so the peaks are symmetric. These values have no error bar of their own. For F in S2 51% of the rms force isn't harmonic at 300 K, so that element's motion is rough from there. No separate long-range electric term is added to the phonons, so the splitting of longitudinal from transverse optical modes is missing at Γ and rough near it.
